# Inelastic neutron scattering: RbYbAu3, polymorph S27

The nominal charges in RbYbAu3 are Rb +1, Yb +2 and Au -1.

The phonons here are calculated in the learned interatomic potential that was used for the structure search.

A neutron that creates a phonon loses that phonon's energy, so the scattering at each momentum transfer Q maps the spectrum. For one mode of angular frequency ω and eigenvector e, the strength is |Σ b·exp(−Q·U·Q/2)·(Q·e)/√m|²·(n + 1)·ħ/(2ω). Σ runs over the primitive cell's N atoms, b is the natural element's coherent scattering length in pymatgen's table, U the atom's mean square displacement, m its mass and n the mode's occupation. The dynamical matrix is taken at Q with the atoms' positions in its phases, so e already holds the phase factor through which the atoms interfere. S(Q, E) is the sum of the strengths in an energy bin, averaged over the directions of Q, and divided by N and by the bin's width. Modes under 0.1 THz are left out.

## Polymorph S27

The phonons are the learned potential's, from a supercell of 2440 atoms. In each of 40 shells of Q, 0.25 1/Å thick, 100 vectors were drawn at random. The table gives S(Q, E) in thousandths of fm² per meV and atom, averaged over ranges of Q in 1/Å. Empty rows are skipped. Below the optical modes the scattering comes from few of the vectors, and is the least sure. Warming fills the low modes, but its thermal factor also weakens every one-phonon line, so the warm spectrum can lie under the cold one at high energies.

| Energy (meV) | 20 K, Q 0 to 2 | 20 K, Q 2 to 4 | 20 K, Q 4 to 6 | 20 K, Q 6 to 8 | 20 K, Q 8 to 10 | 300 K, Q 2 to 10 |
| --- | --- | --- | --- | --- | --- | --- |
| 0.0 to 0.5 | 0.2 | 0.0 | 5.3 | 9.8 | 5.8 | 42.9 |
| 0.5 to 1.0 | 3.5 | 25.0 | 143.7 | 162.1 | 499.8 | 1172.5 |
| 1.0 to 1.4 | 3.4 | 66.8 | 212.6 | 235.2 | 563.1 | 1134.5 |
| 1.4 to 1.9 | 4.1 | 57.8 | 119.3 | 242.2 | 471.3 | 897.5 |
| 1.9 to 2.4 | 5.8 | 54.1 | 135.1 | 315.8 | 465.8 | 829.5 |
| 2.4 to 2.9 | 11.8 | 118.2 | 268.3 | 394.0 | 719.1 | 877.6 |
| 2.9 to 3.3 | 13.8 | 191.9 | 469.2 | 782.9 | 1144.4 | 1654.3 |
| 3.3 to 3.8 | 17.5 | 220.7 | 576.3 | 1033.5 | 1548.7 | 2250.1 |
| 3.8 to 4.3 | 11.6 | 131.1 | 350.7 | 646.8 | 1007.7 | 1301.9 |
| 4.3 to 4.8 | 10.0 | 91.9 | 256.6 | 397.1 | 631.8 | 708.3 |
| 4.8 to 5.2 | 11.9 | 162.3 | 442.7 | 795.5 | 1334.8 | 1499.7 |
| 5.2 to 5.7 | 15.9 | 191.6 | 542.5 | 945.6 | 1389.3 | 1620.8 |
| 5.7 to 6.2 | 8.7 | 111.9 | 314.5 | 558.1 | 876.3 | 955.8 |
| 6.2 to 6.7 | 11.9 | 94.7 | 263.9 | 458.0 | 699.7 | 627.9 |
| 6.7 to 7.2 | 16.3 | 100.2 | 281.8 | 468.0 | 702.1 | 477.6 |
| 7.2 to 7.6 | 10.7 | 71.4 | 194.6 | 316.3 | 449.1 | 339.6 |
| 7.6 to 8.1 | 6.8 | 47.1 | 117.9 | 184.5 | 273.0 | 220.2 |
| 8.1 to 8.6 | 10.8 | 83.9 | 201.0 | 421.3 | 531.5 | 397.5 |
| 8.6 to 9.1 | 5.6 | 55.7 | 128.1 | 247.3 | 379.2 | 293.2 |
| 9.1 to 9.5 | 6.2 | 70.7 | 164.6 | 359.9 | 480.1 | 407.8 |
| 9.5 to 10.0 | 10.7 | 117.8 | 278.7 | 510.3 | 839.5 | 675.7 |
| 10.0 to 10.5 | 14.6 | 123.4 | 332.8 | 611.3 | 899.3 | 756.9 |
| 10.5 to 11.0 | 10.6 | 76.7 | 220.1 | 378.6 | 636.9 | 493.4 |
| 11.0 to 11.4 | 14.4 | 86.1 | 243.5 | 443.3 | 642.8 | 521.9 |
| 11.4 to 11.9 | 16.1 | 80.7 | 211.9 | 399.2 | 583.7 | 464.3 |
| 11.9 to 12.4 | 10.4 | 52.6 | 143.8 | 288.3 | 440.4 | 327.4 |
| 12.4 to 12.9 | 7.1 | 45.2 | 99.2 | 204.5 | 336.3 | 233.7 |
| 12.9 to 13.3 | 7.7 | 38.6 | 98.1 | 209.4 | 314.9 | 222.5 |
| 13.3 to 13.8 | 6.2 | 29.9 | 82.3 | 153.9 | 245.7 | 167.4 |
| 13.8 to 14.3 | 1.1 | 3.6 | 7.0 | 15.1 | 15.4 | 13.1 |
| 14.3 to 14.8 | 2.5 | 8.4 | 25.0 | 33.6 | 63.8 | 39.7 |
| 14.8 to 15.3 | 4.0 | 22.2 | 51.9 | 91.9 | 171.5 | 99.1 |
| 15.3 to 15.7 | 5.0 | 19.9 | 45.7 | 105.7 | 158.6 | 94.5 |
| 15.7 to 16.2 | 6.3 | 23.0 | 53.4 | 124.6 | 154.4 | 101.9 |
| 16.2 to 16.7 | 4.8 | 15.2 | 38.0 | 78.8 | 119.8 | 69.0 |
| 16.7 to 17.2 | 4.8 | 15.2 | 47.6 | 89.7 | 141.8 | 78.6 |
| 17.2 to 17.6 | 9.7 | 36.3 | 93.2 | 167.3 | 261.2 | 146.4 |
| 17.6 to 18.1 | 4.3 | 18.2 | 45.5 | 77.1 | 143.0 | 74.2 |
| 18.1 to 18.6 | 1.2 | 4.4 | 10.1 | 17.2 | 32.4 | 16.9 |

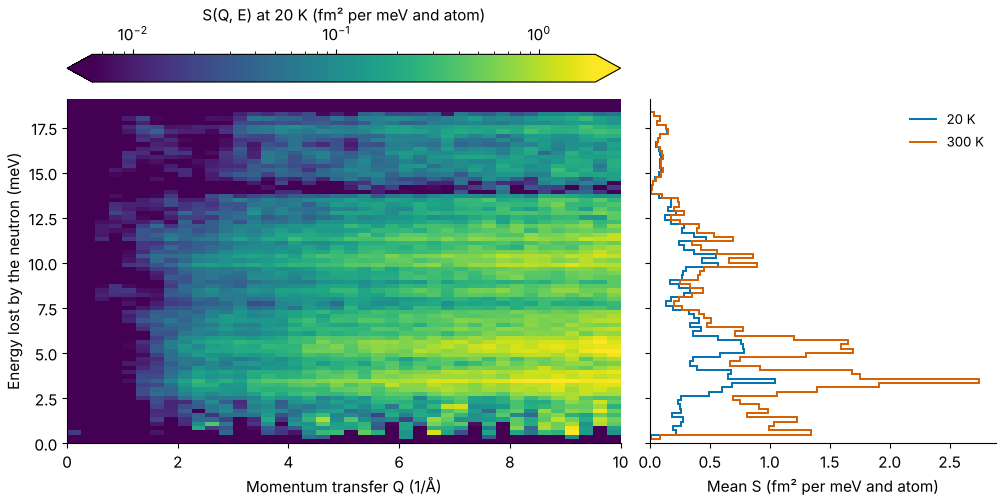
The coherent one-phonon scattering by a powder of S27 at 20 K (left, on a logarithmic scale), and its mean over Q from 2 to 10 1/Å at two temperatures (right). The speckle comes from sampling 100 vectors in each shell of Q.

These are the peaks of the mean spectrum at 20 K. A peak is a bin, 0.24 meV wide, that stands over three combined standard errors above the dip between it and any higher one. The search starts after the first bin that lies wholly above 0.1 THz, and at most the ten highest are listed.

| Energy (meV) | THz | S (fm² per meV and atom) | Standard error of S over ten batches of directions |
| --- | --- | --- | --- |
| 3.5 | 0.84 | 1.0400 | ±0.0195 |
| 5.1 | 1.24 | 0.7836 | ±0.0219 |
| 6.8 | 1.64 | 0.4120 | ±0.0085 |
| 8.5 | 2.05 | 0.3377 | ±0.0127 |
| 9.9 | 2.39 | 0.5718 | ±0.0100 |
| 10.4 | 2.51 | 0.5485 | ±0.0176 |
| 11.3 | 2.74 | 0.4693 | ±0.0180 |
| 12.8 | 3.08 | 0.2136 | ±0.0120 |
| 15.9 | 3.83 | 0.0917 | ±0.0054 |
| 17.3 | 4.18 | 0.1466 | ±0.0054 |

## Limits

As a test, six supercells were drawn from the harmonic phonons' own distribution of displacements, with zero-point motion. This is the rms force that the harmonic constants miss in them, as a share of the whole, at the first of 100, 300 and 600 K where it passes 40%. The test's supercell is smaller than the phonons', and has harmonic constants of its own. A large share need not shift an element's mean frequency much.

| T (K) | All atoms of S27 | Rb | Yb | Au |
| --- | --- | --- | --- | --- |
| 600 | 55% | 42% | 39% | 59% |

The bars cover the sampling alone. Incoherent scattering, absorption, scattering by several phonons and the modes' widths are left out, as is which Q and E an instrument can reach. For these phonons DFT's structure of S27 was relaxed afresh in the learned potential, which changed it by −0.1% in volume and up to 0.79 Å in an atom's place. The phonons are those of the result, which can differ from the search's structure too. With the force constants interpolated between the supercell's own wave vectors, S27 has imaginary modes down to 0.02i THz, which are left out of any sum that meets them. They may be artefacts of that interpolation. In S27 55% of the rms force at 600 K isn't harmonic, so its values at that temperature and above are rough. No separate long-range electric term is added to the phonons, so the splitting of longitudinal from transverse optical modes is missing at Γ and rough near it.
